# Isotope shifts of the vibrations: Cs2KZn6H12Au3N6O30, polymorph F1

The nominal charges in Cs2KZn6H12Au3N6O30 are Cs +1, K +1, Zn +2, H +1, Au +1, N +5 and O -2.

## Ordering F1-1 (P1)

It stands for 94% of the polymorph at 300 K. Its modes are its own, so what follows isn't averaged with other orderings.

The modes are from r²SCAN+rVV10, in our DFT code.

Changing an isotope changes the masses and leaves the force constants alone, so the shifts show which atoms each line belongs to. The dynamical matrix was built again from the force constants that were calculated for the vibrations at Γ, with each of the elements below in turn given another mass, and modes were paired by the overlap of their eigenvectors. A star marks a pair whose squared overlap is under 0.7, where the new mass mixes neighbouring modes and the shift means little. The masses are physical constants.

| Element | Usual mass (amu) | Substituted mass (amu) |
| --- | --- | --- |
| H | 1.008 | 2.014 |
| N | 14.007 | 15.000 |
| O | 15.999 | 17.999 |
| K | 39.098 | 40.962 |
| Zn | 65.380 | 67.925 |

| cm⁻¹ | Symmetry | H's share (%), and shift with ²H (cm⁻¹) | N's share (%), and shift with ¹⁵N (cm⁻¹) | O's share (%), and shift with ¹⁸O (cm⁻¹) | K's share (%), and shift with ⁴¹K (cm⁻¹) | Zn's share (%), and shift with ⁶⁸Zn (cm⁻¹) |
| --- | --- | --- | --- | --- | --- | --- |
| 30.6 | A | 0, -0.04 | 4, -0.05 | 22, -0.43 | 3, -0.02 | 8, -0.05 |
| 32.1 | A | 0, -0.03 | 3, -0.03 | 19, -0.38 | 1, -0.01 | 8, -0.05 |
| 39.5 | A | 1, -0.11 | 5, -0.07 | 28, -0.70 | 7, -0.07 | 24, -0.20 |
| 40.2 | A | 0, -0.07 | 4, -0.06 | 22, -0.54 | 2, -0.02 | 13, -0.09 |
| 42.9 | A | 1, -0.12 | 3, -0.05 | 21, -0.57 | 1, -0.01 | 10, -0.08 |
| 46.0 | A | 0, -0.10 | 3, -0.05 | 23, -0.68 | 7, -0.08 | 26, -0.23 |
| 47.8 | A | 1, -0.14 | 7, -0.12 | 36, -1.02 | 6, -0.06 | 11, -0.10 |
| 49.3 | A | 1, -0.14 | 2, -0.04 | 19, -0.54 | 0, 0.00 | 15, -0.14 |
| 52.4 | A | 0, -0.12 | 3, -0.06 | 21, -0.70 | 1, -0.01 | 22, -0.22 |
| 56.4 | A | 0, -0.14 | 6, -0.12 | 34, -1.35 | 4, -0.06 | 14, -0.16 |
| 56.9 | A | 0, -0.11 | 5, -0.10 | 29, -0.90 | 1, -0.02 | 22, -0.24 |
| 58.1 | A | 0, -0.13 | 5, -0.10 | 29, -1.05 | 3, -0.04 | 18, -0.20 |
| 59.5 | A | 0, -0.13 | 5, -0.11 | 33, -1.16 | 8, -0.12 | 12, -0.13 |
| 60.2 | A | 0, -0.15 | 4, -0.09 | 25, -0.94 | 5, -0.06 | 21, -0.24 |
| 62.7 | A | 1, -0.23 | 7, -0.15 | 40, -1.52 | 10, -0.15 | 20, -0.24 |
| 67.9 | A | 0, -0.14 | 5, -0.11 | 33, -1.39 | 0, -0.01 | 16, -0.23 |
| 69.1 | A | 1, -0.28 | 4, -0.09 | 32, -1.31 | 4, -0.06 | 36, -0.47 |
| 73.0 | A | 1, -0.21 | 4, -0.10 | 50, -2.27 | 6, -0.10 | 17, -0.24 |
| 75.5 | A | 0, -0.19 | 5, -0.13 | 30, -1.24 | 15, -0.31 | 18, -0.27 |
| 76.3 | A | 1, -0.28 | 4, -0.12 | 30, -1.39 | 8, -0.11 | 35, -0.51 |
| 78.9 | A | 1, -0.26 | 4, -0.12 | 28, -0.92* | 3, -0.05 | 30, -0.45 |
| 79.5 | A | 0, -0.14 | 8, -0.23 | 46, -2.60* | 2, -0.04 | 19, -0.28 |
| 83.3 | A | 1, -0.23 | 3, -0.08 | 26, -1.57 | 2, -0.04 | 28, -0.45 |
| 84.4 | A | 0, -0.19 | 7, -0.20 | 39, -1.83 | 5, -0.11 | 17, -0.26 |
| 87.5 | A | 0, -0.07 | 7, -0.22 | 61, -2.94 | 5, -0.11 | 9, -0.14 |
| 90.2 | A | 0, -0.11 | 8, -0.25 | 58, -3.17 | 6, -0.14 | 15, -0.26 |
| 91.8 | A | 1, -0.33 | 8, -0.27 | 55, -2.97 | 9, -0.19 | 20, -0.35 |
| 94.5 | A | 0, -0.18 | 10, -0.35 | 63, -3.57 | 4, -0.10 | 8, -0.16 |
| 96.2 | A | 1, -0.29 | 9, -0.30 | 60, -3.32 | 2, -0.03 | 22, -0.40 |
| 99.6 | A | 0, -0.25 | 8, -0.28 | 54, -3.21 | 4, -0.10 | 10, -0.19 |
| 101.6 | A | 1, -0.27 | 6, -0.23 | 54, -3.40 | 2, -0.04 | 29, -0.57 |
| 103.1 | A | 0, -0.21 | 4, -0.16 | 45, -3.23* | 2, -0.05 | 25, -0.56 |
| 104.7 | A | 0, -0.23 | 11, -0.38 | 59, -3.06* | 1, -0.02 | 22, -0.41 |
| 106.6 | A | 0, -0.27 | 7, -0.26 | 51, -3.19 | 3, -0.07 | 18, -0.35 |
| 110.4 | A | 0, -0.25 | 6, -0.22 | 58, -3.87 | 4, -0.11 | 27, -0.56 |
| 113.2 | A | 0, -0.13 | 10, -0.43 | 59, -4.17* | 3, -0.10 | 9, -0.21 |
| 113.8 | A | 0, -0.15 | 12, -0.46 | 69, -4.52* | 3, -0.08 | 7, -0.17 |
| 115.8 | A | 1, -0.41 | 6, -0.26 | 52, -3.60 | 3, -0.09 | 31, -0.72 |
| 116.9 | A | 0, -0.15 | 7, -0.30 | 56, -4.26 | 5, -0.14 | 22, -0.51 |
| 117.7 | A | 0, -0.28 | 4, -0.17 | 46, -2.08* | 3, -0.06 | 32, -0.66 |
| 120.4 | A | 0, -0.19 | 6, -0.24 | 82, -6.20* | 2, -0.04 | 5, -0.11 |
| 121.5 | A | 0, -0.22 | 9, -0.37 | 67, -4.64 | 2, -0.06 | 16, -0.36 |
| 123.6 | A | 0, -0.32 | 3, -0.13 | 61, -4.25 | 6, -0.19 | 24, -0.57 |
| 123.8 | A | 1, -0.34 | 5, -0.19 | 69, -4.58 | 1, -0.03 | 22, -0.50 |
| 128.7 | A | 1, -0.40 | 3, -0.16 | 49, -3.85 | 5, -0.16 | 32, -0.81 |
| 131.2 | A | 1, -0.62 | 6, -0.26 | 79, -5.87 | 2, -0.06 | 9, -0.24 |
| 133.7 | A | 1, -0.59 | 4, -0.19 | 50, -4.18 | 1, -0.03 | 38, -0.99 |
| 134.9 | A | 0, -0.26 | 7, -0.32 | 54, -4.36 | 0, -0.01 | 31, -0.80 |
| 136.5 | A | 1, -0.52 | 7, -0.35 | 58, -4.61 | 4, -0.13 | 26, -0.65 |
| 138.6 | A | 1, -0.59 | 5, -0.27 | 50, -3.88 | 3, -0.09 | 38, -1.00 |
| 139.9 | A | 0, -0.22 | 4, -0.19 | 83, -6.70 | 2, -0.07 | 8, -0.20 |
| 142.9 | A | 1, -0.43 | 6, -0.30 | 66, -5.45 | 2, -0.07 | 21, -0.56 |
| 146.5 | A | 1, -0.69 | 9, -0.44 | 67, -5.66 | 3, -0.13 | 15, -0.44 |
| 148.9 | A | 1, -0.45 | 6, -0.32 | 58, -5.51* | 15, -0.55 | 18, -0.49 |
| 150.6 | A | 2, -1.25 | 5, -0.28 | 75, -5.88* | 4, -0.12 | 10, -0.31 |
| 152.3 | A | 1, -0.58 | 7, -0.39 | 65, -5.98 | 2, -0.09 | 19, -0.73 |
| 155.1 | A | 1, -0.67 | 5, -0.26 | 47, -4.27 | 1, -0.04 | 44, -1.11 |
| 159.1 | A | 1, -0.75 | 4, -0.21 | 52, -4.35* | 30, -1.30 | 12, -0.42 |
| 159.5 | A | 1, -0.52 | 5, -0.29 | 64, -5.98* | 17, -0.38 | 11, -0.25 |
| 164.1 | A | 2, -1.25 | 3, -0.18 | 61, -5.55 | 8, -0.25 | 22, -0.66 |
| 173.9 | A | 1, -0.48* | 2, -0.14 | 77, -7.80 | 1, -0.03 | 17, -0.57 |
| 176.2 | A | 3, -3.32* | 2, -0.11 | 66, -6.74 | 0, -0.02 | 26, -0.90 |
| 180.4 | A | 1, -0.78 | 3, -0.18 | 81, -8.09 | 6, -0.24 | 8, -0.25 |
| 182.3 | A | 2, -1.12 | 3, -0.17 | 81, -8.40 | 0, -0.02 | 12, -0.43 |
| 189.5 | A | 2, -1.90 | 1, -0.08 | 58, -7.42* | 0, -0.02 | 34, -1.30 |
| 192.5 | A | 2, -2.07 | 2, -0.15 | 76, -7.54* | 1, -0.03 | 18, -0.56 |
| 199.7 | A | 3, -4.49 | 2, -0.13 | 73, -7.77 | 0, 0.00 | 17, -0.63 |
| 201.5 | A | 2, -1.24 | 3, -0.21 | 87, -10.02 | 1, -0.03 | 6, -0.22 |
| 209.6 | A | 4, -4.15 | 2, -0.11 | 78, -9.93 | 0, -0.02 | 15, -0.68 |
| 211.6 | A | 3, -3.03 | 2, -0.11 | 78, -9.25 | 1, -0.05 | 14, -0.54 |
| 220.4 | A | 5, -6.19 | 1, -0.08 | 61, -8.32 | 5, -0.23 | 26, -1.15 |
| 230.9 | A | 4, -3.28 | 1, -0.12 | 52, -5.98 | 2, -0.08 | 39, -1.56 |
| 247.5 | A | 6, -7.46 | 2, -0.21 | 86, -12.07 | 0, 0.00 | 5, -0.21 |
| 273.3 | A | 5, -7.18 | 2, -0.18 | 85, -13.41 | 0, 0.00 | 5, -0.28 |
| 277.7 | A | 1, -3.30 | 8, -0.73 | 71, -11.29 | 0, 0.00 | 20, -1.01 |
| 290.3 | A | 5, -6.97 | 1, -0.08 | 86, -14.24 | 0, 0.00 | 8, -0.43 |
| 297.6 | A | 6, -10.82 | 1, -0.06 | 88, -15.03 | 0, 0.00 | 5, -0.27 |
| 301.7 | A | 7, -9.97 | 1, -0.05 | 87, -15.13 | 0, 0.00 | 5, -0.27 |
| 311.4 | A | 2, -4.79 | 6, -0.68 | 76, -13.81 | 0, 0.00 | 16, -0.94 |
| 322.4 | A | 5, -7.44 | 2, -0.24 | 83, -15.08 | 0, 0.00 | 9, -0.55 |
| 335.0 | A | 5, -9.79 | 1, -0.13 | 82, -15.69 | 0, 0.00 | 11, -0.72 |
| 364.2 | A | 4, -8.58 | 0, -0.03 | 82, -17.07 | 0, 0.00 | 14, -0.94 |
| 374.1 | A | 7, -12.73 | 0, -0.04 | 87, -18.64 | 0, 0.00 | 6, -0.40 |
| 383.1 | A | 5, -8.43* | 0, -0.03 | 83, -18.17 | 0, 0.00 | 11, -0.82 |
| 397.7 | A | 4, -7.11 | 0, -0.02 | 81, -18.51 | 0, 0.00 | 15, -1.10 |
| 400.7 | A | 6, 8.88* | 0, -0.03 | 79, -18.20 | 0, 0.00 | 15, -1.12 |
| 406.8 | A | 6, -13.56* | 0, -0.05 | 77, -17.66 | 0, 0.00 | 17, -1.25 |
| 421.3 | A | 4, -9.78* | 0, -0.02 | 83, -20.34 | 0, 0.00 | 11, -0.90 |
| 424.4 | A | 5, -10.65* | 0, -0.01 | 88, -21.37 | 0, 0.00 | 6, -0.46 |
| 433.0 | A | 3, -4.30* | 0, -0.02 | 77, -19.20 | 0, 0.00 | 20, -1.62 |
| 437.9 | A | 2, -3.82 | 0, -0.02 | 83, -20.38 | 0, 0.00 | 14, -1.16 |
| 441.4 | A | 4, -9.05* | 0, -0.03 | 75, -18.73 | 0, 0.00 | 20, -1.68 |
| 458.1 | A | 7, -16.09 | 0, -0.05 | 82, -21.61 | 0, 0.00 | 11, -0.95 |
| 462.4 | A | 5, -12.20 | 0, -0.02 | 86, -22.74 | 0, 0.00 | 9, -0.74 |
| 475.6 | A | 6, -7.10 | 0, -0.03 | 90, -24.79 | 0, 0.00 | 2, -0.20 |
| 494.3 | A | 4, -11.07* | 0, -0.02 | 83, -23.51 | 0, 0.00 | 12, -1.11 |
| 508.6 | A | 5, -13.20* | 0, -0.03 | 82, -24.00 | 0, 0.00 | 6, -0.67 |
| 513.3 | A | 17, -8.16* | 0, -0.02 | 74, -23.81 | 0, 0.00 | 7, -0.61 |
| 521.4 | A | 7, -15.01* | 0, -0.02 | 87, -25.93 | 0, 0.00 | 5, -0.47 |
| 527.0 | A | 13, -38.22* | 0, -0.04 | 79, -24.94 | 0, 0.00 | 4, -0.36 |
| 535.3 | A | 24, -10.57* | 0, -0.03 | 69, -23.73* | 0, 0.00 | 4, -0.42 |
| 541.7 | A | 33, -171.62* | 0, -0.04 | 60, -16.55* | 0, 0.00 | 3, -0.27 |
| 558.5 | A | 12, -24.40* | 0, -0.02 | 75, -22.93 | 0, 0.00 | 13, -1.30 |
| 572.1 | A | 13, -31.08* | 0, -0.01 | 78, -23.97 | 0, 0.00 | 8, -0.87 |
| 590.8 | A | 8, -23.05 | 0, -0.01 | 87, -29.00 | 0, 0.00 | 0, -0.04 |
| 641.9 | A | 3, -0.13* | 0, -0.01 | 93, -34.38 | 0, 0.00 | 1, -0.09 |
| 644.4 | A | 89, -171.26* | 0, -0.11 | 10, -3.35 | 0, -0.02 | 1, -0.08 |
| 671.1 | A | 90, -183.88* | 1, -0.15 | 9, -8.72* | 0, 0.00 | 0, -0.04 |
| 706.1 | A | 8, -0.64 | 6, -1.53 | 86, -32.19* | 0, 0.00 | 0, 0.00 |
| 707.7 | A | 17, 18.51* | 6, -1.41 | 77, -35.35* | 0, 0.00 | 0, -0.01 |
| 712.2 | A | 5, 0.41 | 7, -1.67 | 88, -37.70 | 0, 0.00 | 0, 0.00 |
| 713.5 | A | 24, 10.34* | 5, -1.26 | 71, -28.74* | 0, 0.00 | 0, -0.01 |
| 714.5 | A | 23, -165.79* | 5, -1.34 | 72, -34.33* | 0, 0.00 | 0, -0.02 |
| 718.1 | A | 0, 0.00 | 6, -1.51 | 94, -38.87 | 0, 0.00 | 0, 0.00 |
| 722.0 | A | 0, -0.67 | 5, -1.38 | 94, -39.25 | 0, 0.00 | 0, 0.00 |
| 725.1 | A | 0, 0.48 | 6, -1.50 | 94, -39.22 | 0, 0.00 | 0, 0.00 |
| 734.5 | A | 26, -5.47* | 5, -1.31 | 69, -34.97 | 0, 0.00 | 0, -0.01 |
| 739.8 | A | 24, -208.66* | 5, -1.29 | 71, -36.88* | 0, 0.00 | 0, -0.01 |
| 746.9 | A | 36, 8.02* | 4, -1.24 | 60, -13.00* | 0, 0.00 | 0, -0.01 |
| 749.3 | A | 52, -3.36* | 3, -0.80 | 45, -10.94 | 0, 0.00 | 0, -0.02 |
| 753.8 | A | 61, -196.67* | 2, -0.73 | 37, -3.45* | 0, 0.00 | 0, -0.02 |
| 758.4 | A | 21, -1.07* | 5, -1.18 | 74, -42.21* | 0, 0.00 | 0, -0.05 |
| 765.8 | A | 0, 0.00 | 6, -1.93 | 93, -41.26 | 0, 0.00 | 0, -0.07 |
| 798.4 | A | 24, 5.92* | 57, -18.14* | 19, -8.60* | 0, 0.00 | 0, -0.01 |
| 798.7 | A | 15, -0.03* | 64, -20.39* | 21, -10.29* | 0, 0.00 | 0, -0.01 |
| 803.6 | A | 51, -220.23* | 34, 0.52* | 15, -4.09* | 0, 0.00 | 0, -0.03 |
| 807.9 | A | 11, 1.84 | 68, -20.35 | 21, -10.41* | 0, 0.00 | 0, -0.01 |
| 811.7 | A | 80, -221.39* | 10, 0.75 | 11, -4.69* | 0, 0.00 | 0, -0.03 |
| 814.5 | A | 14, 15.55* | 65, -19.86 | 20, -9.30 | 0, 0.00 | 0, 0.00 |
| 818.3 | A | 6, 6.87 | 72, -21.19 | 22, -9.46 | 0, 0.00 | 0, 0.00 |
| 822.6 | A | 12, -8.73* | 67, -21.51* | 21, -9.43 | 0, 0.00 | 0, 0.00 |
| 846.9 | A | 82, -234.95 | 9, -1.54 | 9, -3.93 | 0, 0.00 | 0, -0.01 |
| 859.6 | A | 85, -213.69* | 5, -1.10 | 9, -4.23 | 0, 0.00 | 0, -0.05 |
| 865.3 | A | 87, -254.68* | 2, -0.48 | 11, -4.90 | 0, 0.00 | 0, -0.01 |
| 899.3 | A | 88, -240.66* | 3, -0.79 | 8, -3.96 | 0, 0.00 | 0, -0.02 |
| 923.2 | A | 94, -254.54 | 1, -0.41 | 5, -2.60 | 0, 0.00 | 0, -0.02 |
| 939.3 | A | 91, -231.56* | 1, -0.18 | 8, -4.20 | 0, 0.00 | 0, -0.03 |
| 948.2 | A | 89, -238.96* | 1, -0.30 | 10, -4.97 | 0, 0.00 | 0, -0.02 |
| 966.6 | A | 92, -273.25* | 2, -0.46 | 7, -3.50 | 0, 0.00 | 0, -0.02 |
| 987.7 | A | 91, -260.05* | 1, -0.38 | 8, -4.91 | 0, 0.00 | 0, 0.00 |
| 1020.4 | A | 91, -276.02* | 2, -0.55 | 8, -1.03* | 0, 0.00 | 0, -0.03 |
| 1035.8 | A | 95, -292.09* | 0, -0.18 | 4, -0.98 | 0, 0.00 | 0, -0.01 |
| 1040.1 | A | 93, -268.58 | 1, -0.21 | 6, -2.80 | 0, 0.00 | 0, -0.04 |
| 1053.6 | A | 2, -0.57 | 5, -1.99 | 93, -57.20 | 0, 0.00 | 0, 0.00 |
| 1055.6 | A | 2, -0.02 | 6, -2.42 | 92, -56.81 | 0, 0.00 | 0, 0.00 |
| 1061.3 | A | 16, 1.96 | 3, -1.16 | 82, -57.85 | 0, 0.00 | 0, 0.00 |
| 1068.8 | A | 71, -290.44* | 1, -0.22 | 28, -3.84* | 0, 0.00 | 0, -0.01 |
| 1070.4 | A | 64, -284.39* | 0, -0.19 | 35, -1.73* | 0, 0.00 | 0, -0.01 |
| 1074.2 | A | 8, -0.67 | 1, -0.32 | 91, -61.59 | 0, 0.00 | 0, 0.00 |
| 1076.1 | A | 19, -2.37* | 1, -0.36 | 80, -65.02* | 0, 0.00 | 0, 0.00 |
| 1076.9 | A | 10, -0.92 | 1, -0.38 | 89, -61.40* | 0, 0.00 | 0, 0.00 |
| 1136.1 | A | 92, -281.94* | 1, -0.48 | 7, -4.11 | 0, 0.00 | 0, 0.00 |
| 1317.4 | A | 1, -1.32 | 67, -29.22 | 33, -23.70 | 0, 0.00 | 0, -0.01 |
| 1319.4 | A | 1, -1.45 | 68, -29.75 | 31, -22.59 | 0, 0.00 | 0, -0.02 |
| 1344.2 | A | 1, -1.29 | 68, -30.49 | 31, -22.69 | 0, 0.00 | 0, -0.01 |
| 1352.1 | A | 2, -3.00* | 69, -30.93 | 29, -21.95 | 0, 0.00 | 0, 0.00 |
| 1355.6 | A | 2, -2.32* | 70, -31.43 | 28, -21.31 | 0, 0.00 | 0, 0.00 |
| 1357.5 | A | 1, -3.10 | 70, -31.63 | 29, -21.53 | 0, 0.00 | 0, -0.01 |
| 1411.8 | A | 2, -4.47 | 70, -32.99 | 28, -22.23 | 0, 0.00 | 0, 0.00 |
| 1430.4 | A | 1, -2.58 | 70, -33.39 | 29, -23.24 | 0, 0.00 | 0, 0.00 |
| 1443.1 | A | 1, -0.10 | 70, -33.64 | 29, -23.50 | 0, 0.00 | 0, 0.00 |
| 1458.7 | A | 1, -0.08 | 70, -33.97 | 29, -23.91 | 0, 0.00 | 0, 0.00 |
| 1491.8 | A | 1, 0.29 | 68, -34.16 | 31, -25.34 | 0, 0.00 | 0, -0.01 |
| 1496.1 | A | 0, 0.11 | 70, -35.03 | 30, -24.84 | 0, 0.00 | 0, 0.00 |
| 1638.2 | A | 92, -456.78 | 2, -0.89 | 6, -5.44 | 0, 0.00 | 0, 0.00 |
| 3016.2 | A | 92, -770.83* | 0, -0.27 | 8, -13.92 | 0, 0.00 | 0, 0.00 |
| 3063.4 | A | 95, -862.33* | 0, -0.01 | 5, -8.42 | 0, 0.00 | 0, 0.00 |
| 3268.8 | A | 94, -882.85 | 0, -0.13 | 6, -11.32 | 0, 0.00 | 0, 0.00 |
| 3342.0 | A | 94, -904.41 | 0, -0.11 | 6, -11.33 | 0, 0.00 | 0, 0.00 |
| 3453.4 | A | 94, -937.77 | 0, 0.00 | 6, -11.48 | 0, 0.00 | 0, 0.00 |
| 3507.7 | A | 94, -952.20 | 0, -0.02 | 6, -11.68 | 0, 0.00 | 0, 0.00 |
| 3540.6 | A | 94, -962.13 | 0, -0.03 | 6, -11.61 | 0, 0.00 | 0, 0.00 |
| 3557.9 | A | 94, -965.61 | 0, -0.04 | 6, -11.84 | 0, 0.00 | 0, 0.00 |
| 3577.7 | A | 94, -972.49 | 0, -0.03 | 6, -11.65 | 0, 0.00 | 0, 0.00 |
| 3643.7 | A | 94, -989.29 | 0, -0.02 | 6, -12.09 | 0, 0.00 | 0, 0.00 |
| 3672.3 | A | 94, -999.21 | 0, 0.00 | 6, -11.91 | 0, 0.00 | 0, 0.00 |
| 3735.5 | A | 94, -1017.49 | 0, 0.00 | 6, -11.96 | 0, 0.00 | 0, 0.00 |

For a small change of mass, or a mode that the element dominates, and unless the mode mixes with a near one of its own symmetry, a shift is close to ω[√(1 − s(1 − m/m′)) − 1], where m and m′ are the two masses and s is the element's share of the kinetic energy. That is exact for a diatomic molecule, and for any mode to first order in the change of mass. For the mode at 3735 cm⁻¹ (A) with ²H that is 3735.5 × [√(1 − 0.942 × 0.4995) − 1] = -1017.94 cm⁻¹, against -1017.49 from the whole matrix. The shifts are harmonic, and leave out the change of volume and the disorder of a mixture of isotopes.

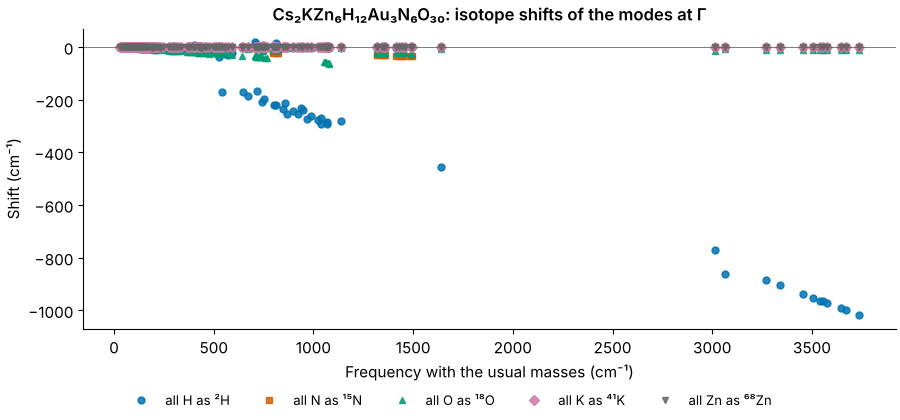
How far each real mode at Γ of ordering F1-1 (P1) moves when all atoms of one element are given another isotope's mass.
